# Inelastic neutron scattering: Ti2Sn3S7O28, polymorph S9

The nominal charges in Ti2Sn3S7O28 are Ti +4, Sn +2, S +6 and O -2.

The phonons here are calculated in the learned interatomic potential that was used for the structure search.

A neutron that creates a phonon loses that phonon's energy, so the scattering at each momentum transfer Q maps the spectrum. For one mode of angular frequency ω and eigenvector e, the strength is |Σ b·exp(−Q·U·Q/2)·(Q·e)/√m|²·(n + 1)·ħ/(2ω). Σ runs over the primitive cell's N atoms, b is the natural element's coherent scattering length in pymatgen's table, U the atom's mean square displacement, m its mass and n the mode's occupation. The dynamical matrix is taken at Q with the atoms' positions in its phases, so e already holds the phase factor through which the atoms interfere. S(Q, E) is the sum of the strengths in an energy bin, averaged over the directions of Q, and divided by N and by the bin's width. Modes under 0.1 THz are left out.

## Polymorph S9

The phonons are the learned potential's, from a supercell of 3160 atoms. In each of 40 shells of Q, 0.25 1/Å thick, 100 vectors were drawn at random. The table gives S(Q, E) in thousandths of fm² per meV and atom, averaged over ranges of Q in 1/Å. Empty rows are skipped. Below the optical modes the scattering comes from few of the vectors, and is the least sure. Warming fills the low modes, but its thermal factor also weakens every one-phonon line, so the warm spectrum can lie under the cold one at high energies.

| Energy (meV) | 20 K, Q 0 to 2 | 20 K, Q 2 to 4 | 20 K, Q 4 to 6 | 20 K, Q 6 to 8 | 20 K, Q 8 to 10 | 300 K, Q 2 to 10 |
| --- | --- | --- | --- | --- | --- | --- |
| 0.0 to 2.6 | 0.8 | 6.8 | 13.7 | 26.9 | 53.5 | 140.0 |
| 2.6 to 5.2 | 2.3 | 22.6 | 65.1 | 100.7 | 159.8 | 274.9 |
| 5.2 to 7.8 | 3.5 | 34.7 | 98.8 | 143.3 | 230.1 | 257.3 |
| 7.8 to 10.4 | 3.4 | 33.4 | 88.3 | 138.2 | 210.1 | 182.0 |
| 10.4 to 13.0 | 3.2 | 29.4 | 75.5 | 122.4 | 180.8 | 131.5 |
| 13.0 to 15.6 | 3.1 | 29.6 | 76.8 | 122.2 | 178.5 | 116.1 |
| 15.6 to 18.2 | 2.7 | 29.4 | 72.7 | 115.2 | 175.4 | 97.1 |
| 18.2 to 20.8 | 2.5 | 23.3 | 59.1 | 97.6 | 145.8 | 79.4 |
| 20.8 to 23.4 | 2.5 | 24.7 | 61.3 | 97.9 | 150.0 | 77.3 |
| 23.4 to 26.0 | 2.1 | 20.1 | 51.4 | 81.3 | 122.8 | 59.4 |
| 26.0 to 28.6 | 1.2 | 11.0 | 25.7 | 43.5 | 64.0 | 30.0 |
| 28.6 to 31.2 | 1.1 | 9.4 | 23.4 | 38.0 | 56.9 | 26.2 |
| 31.2 to 33.8 | 1.3 | 11.5 | 27.2 | 44.9 | 71.3 | 30.4 |
| 33.8 to 36.4 | 0.9 | 7.1 | 18.3 | 30.2 | 47.7 | 19.3 |
| 36.4 to 39.0 | 1.0 | 7.1 | 18.7 | 31.7 | 45.3 | 19.2 |
| 39.0 to 41.6 | 0.5 | 3.9 | 9.6 | 16.2 | 24.9 | 10.1 |
| 41.6 to 44.2 | 0.5 | 3.8 | 10.0 | 17.2 | 24.3 | 9.7 |
| 44.2 to 46.8 | 0.2 | 1.4 | 3.4 | 5.7 | 8.8 | 3.3 |
| 46.8 to 49.4 | 0.3 | 1.8 | 4.7 | 8.3 | 12.5 | 4.6 |
| 49.4 to 52.0 | 0.1 | 0.5 | 1.4 | 2.2 | 3.3 | 1.2 |
| 52.0 to 54.6 | 1.4 | 8.3 | 22.8 | 41.5 | 56.9 | 19.5 |
| 54.6 to 57.2 | 0.6 | 3.2 | 8.9 | 15.8 | 22.0 | 7.3 |
| 57.2 to 59.8 | 0.8 | 4.2 | 10.6 | 19.0 | 27.1 | 9.3 |
| 59.8 to 62.4 | 1.6 | 7.5 | 20.9 | 37.1 | 52.7 | 18.4 |
| 65.0 to 67.6 | 0.6 | 2.9 | 7.9 | 14.1 | 19.4 | 5.6 |
| 70.2 to 72.8 | 0.0 | 0.0 | 0.1 | 0.2 | 0.4 | 0.1 |
| 72.8 to 75.4 | 1.2 | 5.1 | 18.0 | 29.2 | 44.8 | 14.4 |
| 75.4 to 78.0 | 0.7 | 3.0 | 10.4 | 17.5 | 25.4 | 7.9 |
| 78.0 to 80.6 | 0.6 | 3.2 | 11.1 | 17.4 | 26.4 | 8.5 |
| 80.6 to 83.2 | 0.6 | 2.7 | 9.6 | 16.3 | 24.0 | 7.8 |
| 83.2 to 85.8 | 0.5 | 2.4 | 8.1 | 13.5 | 20.7 | 6.7 |
| 85.8 to 88.4 | 0.2 | 0.8 | 2.8 | 4.5 | 6.8 | 2.3 |
| 98.8 to 101.4 | 0.1 | 1.1 | 2.6 | 4.9 | 8.0 | 2.8 |
| 101.4 to 104.0 | 0.0 | 0.0 | 0.1 | 0.1 | 0.2 | 0.1 |
| 109.2 to 111.8 | 0.1 | 0.9 | 2.3 | 4.1 | 6.9 | 2.1 |
| 117.0 to 119.6 | 0.0 | 0.2 | 0.5 | 1.2 | 1.2 | 0.5 |
| 119.6 to 122.2 | 0.0 | 0.6 | 1.2 | 2.5 | 3.4 | 1.3 |
| 122.2 to 124.8 | 0.2 | 1.2 | 2.7 | 5.8 | 7.6 | 2.7 |
| 124.8 to 127.4 | 0.3 | 2.1 | 4.2 | 9.1 | 11.6 | 4.1 |
| 127.4 to 130.0 | 0.4 | 1.3 | 3.6 | 7.6 | 9.6 | 3.4 |
| 130.0 to 132.6 | 0.8 | 2.5 | 6.8 | 14.3 | 18.4 | 6.4 |
| 132.6 to 135.2 | 0.3 | 1.5 | 3.6 | 7.5 | 9.9 | 3.5 |
| 135.2 to 137.8 | 0.1 | 0.8 | 1.5 | 3.4 | 4.7 | 1.5 |
| 137.8 to 140.4 | 0.1 | 0.6 | 1.1 | 2.8 | 3.2 | 1.1 |
| 140.4 to 143.0 | 0.1 | 1.0 | 1.6 | 3.8 | 4.9 | 1.7 |
| 143.0 to 145.6 | 0.2 | 1.7 | 3.1 | 6.5 | 8.6 | 2.3 |
| 145.6 to 148.2 | 0.1 | 0.9 | 1.6 | 3.5 | 4.4 | 1.5 |
| 148.2 to 150.8 | 0.1 | 1.0 | 1.5 | 3.5 | 4.6 | 1.6 |
| 150.8 to 153.4 | 0.1 | 0.6 | 0.9 | 2.0 | 2.7 | 0.9 |
| 153.4 to 156.0 | 0.0 | 0.2 | 0.3 | 0.7 | 0.7 | 0.3 |
| 156.0 to 158.6 | 0.1 | 1.0 | 1.5 | 3.5 | 4.5 | 1.5 |
| 158.6 to 161.2 | 0.0 | 0.3 | 0.5 | 1.1 | 1.4 | 0.5 |
| 161.2 to 163.8 | 0.0 | 0.3 | 0.5 | 1.1 | 1.4 | 0.5 |
| 163.8 to 166.4 | 0.1 | 1.0 | 1.4 | 3.4 | 4.2 | 1.1 |
| 166.4 to 169.0 | 0.1 | 0.7 | 1.0 | 2.1 | 3.0 | 0.8 |
| 169.0 to 171.6 | 0.0 | 0.1 | 0.1 | 0.2 | 0.2 | 0.1 |

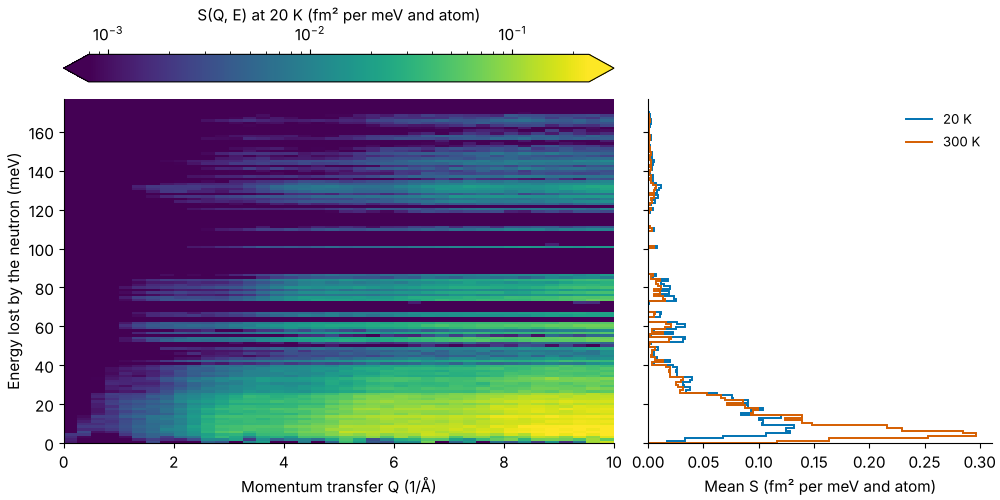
The coherent one-phonon scattering by a powder of S9 at 20 K (left, on a logarithmic scale), and its mean over Q from 2 to 10 1/Å at two temperatures (right). The speckle comes from sampling 100 vectors in each shell of Q.

These are the peaks of the mean spectrum at 20 K. A peak is a bin, 1.30 meV wide, that stands over three combined standard errors above the dip between it and any higher one. The search starts after the first bin that lies wholly above 0.1 THz, and at most the ten highest are listed.

| Energy (meV) | THz | S (fm² per meV and atom) | Standard error of S over ten batches of directions |
| --- | --- | --- | --- |
| 8.4 | 2.04 | 0.1318 | ±0.0023 |
| 13.6 | 3.30 | 0.1200 | ±0.0008 |
| 17.5 | 4.24 | 0.1037 | ±0.0015 |
| 21.4 | 5.19 | 0.0904 | ±0.0007 |
| 27.9 | 6.76 | 0.0375 | ±0.0006 |
| 33.1 | 8.02 | 0.0398 | ±0.0006 |
| 53.9 | 13.04 | 0.0330 | ±0.0005 |
| 56.5 | 13.67 | 0.0229 | ±0.0004 |
| 60.4 | 14.62 | 0.0334 | ±0.0006 |
| 73.4 | 17.76 | 0.0252 | ±0.0003 |

## Limits

As a test, six supercells were drawn from the harmonic phonons' own distribution of displacements, with zero-point motion. This is the rms force that the harmonic constants miss in them, as a share of the whole, at the first of 100, 300 and 600 K where it passes 40%. The test's supercell is smaller than the phonons', and has harmonic constants of its own. A large share need not shift an element's mean frequency much.

| T (K) | All atoms of S9 | O | S | Ti | Sn |
| --- | --- | --- | --- | --- | --- |
| 600 | 43% | 48% | 37% | 30% | 39% |

The bars cover the sampling alone. Incoherent scattering, absorption, scattering by several phonons and the modes' widths are left out, as is which Q and E an instrument can reach. With the force constants interpolated between the supercell's own wave vectors, S9 has imaginary modes down to 0.22i THz, which are left out of any sum that meets them. At q = (−1/21, −2/21, −2/21) in the conventional cell's reciprocal axes, interpolation gives 0.22i THz, and a supercell that holds that wave vector gives 0.33 THz. So that mode is an artefact of the interpolation. In S9 43% of the rms force at 600 K isn't harmonic, so its values at that temperature and above are rough. No separate long-range electric term is added to the phonons, so the splitting of longitudinal from transverse optical modes is missing at Γ and rough near it.
